# Bound pairs of defects: TiBe2Se3O10, polymorph S1

The nominal charges in TiBe2Se3O10 are Ti +4, Be +2, Se +4 and O -2.

Defects of opposite charge attract, and two antisites that undo each other can sit side by side. So the cheapest neutral exchanges or pairs of vacancies were put in one cell and relaxed, the first on its chosen site and the second on the nearest site of its kind. A vacancy near its own interstitial wasn't tried. Such a pair may heal, but where it doesn't it can be much cheaper than the two apart. Such a cell is neutral, but its dipole still meets its images. That is taken away as for two point charges, of the size that the two have when apart, in the static permittivity, and half of it joins the error bar, taken at their nominal charges if those are larger.

The supercell of 80 atoms, the settings of VASP's r²SCAN+rVV10, the formation energy and the crystal's chemical potentials are those of the native point defects. There the perfect cell's energy was −751.0534 eV, and HSE06's band edges gave E_v = −0.104 eV and a gap of 4.94 eV.

## The Se-on-Ti antisite with the Ti-on-Se antisite

The two sites are 3.09 Å apart in the perfect crystal. VASP printed this energy after each step of the relaxation, in eV, and then these last iterations.

```
   1 F= -.74626257E+03 E0= -.74626257E+03  d E =-.797109E-24
   1 F= -.74756521E+03 E0= -.74756521E+03  d E =-.747565E+03
   2 F= -.74796419E+03 E0= -.74796419E+03  d E =-.747964E+03
   3 F= -.74808273E+03 E0= -.74808273E+03  d E =-.748083E+03
   4 F= -.74838047E+03 E0= -.74838047E+03  d E =-.748380E+03
   5 F= -.74830585E+03 E0= -.74830585E+03  d E =-.748306E+03
   6 F= -.74868012E+03 E0= -.74868012E+03  d E =-.748680E+03
   7 F= -.74873497E+03 E0= -.74873497E+03  d E =-.748735E+03
   8 F= -.74873730E+03 E0= -.74873730E+03  d E =-.748737E+03
   9 F= -.74876695E+03 E0= -.74876695E+03  d E =-.748767E+03
  10 F= -.74882078E+03 E0= -.74882078E+03  d E =-.748821E+03
  11 F= -.74884202E+03 E0= -.74884202E+03  d E =-.748842E+03
  12 F= -.74886281E+03 E0= -.74886281E+03  d E =-.748863E+03
  13 F= -.74886523E+03 E0= -.74886523E+03  d E =-.748865E+03
  14 F= -.74888933E+03 E0= -.74888933E+03  d E =-.748889E+03
  15 F= -.74889751E+03 E0= -.74889751E+03  d E =-.748898E+03
  16 F= -.74889917E+03 E0= -.74889917E+03  d E =-.748899E+03
  17 F= -.74890538E+03 E0= -.74890538E+03  d E =-.748905E+03
  18 F= -.74891430E+03 E0= -.74891430E+03  d E =-.748914E+03
  19 F= -.74891107E+03 E0= -.74891107E+03  d E =-.748911E+03
  20 F= -.74891929E+03 E0= -.74891929E+03  d E =-.748919E+03
  21 F= -.74891485E+03 E0= -.74891485E+03  d E =-.748915E+03
  22 F= -.74892421E+03 E0= -.74892421E+03  d E =-.748924E+03
  23 F= -.74891867E+03 E0= -.74891867E+03  d E =-.748919E+03
  24 F= -.74892653E+03 E0= -.74892653E+03  d E =-.748927E+03
  25 F= -.74892287E+03 E0= -.74892287E+03  d E =-.748923E+03
  26 F= -.74892843E+03 E0= -.74892843E+03  d E =-.748928E+03
  27 F= -.74892576E+03 E0= -.74892576E+03  d E =-.748926E+03
  28 F= -.74892977E+03 E0= -.74892977E+03  d E =-.748930E+03
   1 F= -.74892901E+03 E0= -.74892901E+03  d E =-.358971E-31

       N       E                     dE             d eps       ncg     rms          rms(c)
...
DAV:   4    -0.748932401396E+03    0.64000E-02   -0.18088E-01   632   0.116E+00    0.535E-01
DAV:   5    -0.748930440361E+03    0.19610E-02   -0.31813E-02   680   0.534E-01    0.373E-01
DAV:   6    -0.748929371005E+03    0.10694E-02   -0.12862E-02   632   0.299E-01    0.155E-01
DAV:   7    -0.748929134016E+03    0.23699E-03   -0.12010E-03   520   0.127E-01    0.984E-02
DAV:   8    -0.748928971108E+03    0.16291E-03   -0.12282E-03   520   0.156E-01    0.411E-02
DAV:   9    -0.748929007786E+03   -0.36678E-04   -0.59054E-04   368   0.676E-02
   1 F= -.74892901E+03 E0= -.74892901E+03  d E =-.358971E-31

  free  energy   TOTEN  =      -748.92900779 eV
  energy  without entropy=     -748.92900779  energy(sigma->0) =     -748.92900779
```

With the other k-point the same atoms gave this.

```
   1 F= -.74891831E+03 E0= -.74891831E+03  d E =-.941769E-34
```

Among the native defects, the two relaxed states gave these values.

| State | E_defect − E_perfect (eV) | Far atoms' constant (V) | E_corr (eV) | E_f against the pure elements, at E_F = 0 (eV) |
|---|---|---|---|---|
| Se-on-Ti antisite at 0 | 6.906 | 0.000 | 0.000 | 8.37 |
| Ti-on-Se antisite at 0 | −4.413 | 0.000 | 0.000 | −5.88 |

The pair's cell lies −748.9290 − (−751.0534) = 2.124 eV from the perfect one, and its largest force ended at 0.145 eV/Å. The relaxation and the second sampling of k took 27 min of wall time on 16 CPU cores. Far apart the two are cheapest at charges 0 and 0, where they cost (6.906) + (0.000) + (−4.413) + (0.000) = 2.493 eV, counting each one's difference and its correction. Their binding energy is 2.493 − (2.124) = 0.37 ± 0.01 eV, where a positive value means that they attract. The error bar covers the k-points, the corrections and the three relaxations, and leaves out strain between images and the functional. An exchange adds and removes nothing, so the pair costs 2.12 eV under any conditions.

## The Be vacancy with the O vacancy

The two sites are 1.58 Å apart in the perfect crystal. VASP printed this energy after each step of the relaxation, in eV, and then these last iterations.

```
   1 F= -.73110567E+03 E0= -.73110364E+03  d E =-.405655E-02
   1 F= -.73104036E+03 E0= -.73104036E+03  d E =-.731040E+03
   2 F= -.73180725E+03 E0= -.73180613E+03  d E =-.731807E+03
   3 F= -.73244074E+03 E0= -.73244074E+03  d E =-.732441E+03
   4 F= -.73221294E+03 E0= -.73221294E+03  d E =-.732213E+03
   5 F= -.73258186E+03 E0= -.73258186E+03  d E =-.732582E+03
   6 F= -.73274247E+03 E0= -.73274247E+03  d E =-.732742E+03
   7 F= -.73295518E+03 E0= -.73295518E+03  d E =-.732955E+03
   8 F= -.73259470E+03 E0= -.73259470E+03  d E =-.732595E+03
   9 F= -.73304228E+03 E0= -.73304228E+03  d E =-.733042E+03
  10 F= -.73306392E+03 E0= -.73306392E+03  d E =-.733064E+03
  11 F= -.73309234E+03 E0= -.73309234E+03  d E =-.733092E+03
  12 F= -.73313591E+03 E0= -.73313591E+03  d E =-.733136E+03
  13 F= -.73317592E+03 E0= -.73317592E+03  d E =-.733176E+03
  14 F= -.73316337E+03 E0= -.73316337E+03  d E =-.733163E+03
  15 F= -.73321128E+03 E0= -.73321128E+03  d E =-.733211E+03
  16 F= -.73319870E+03 E0= -.73319870E+03  d E =-.733199E+03
  17 F= -.73323506E+03 E0= -.73323506E+03  d E =-.733235E+03
  18 F= -.73319694E+03 E0= -.73319694E+03  d E =-.733197E+03
  19 F= -.73325024E+03 E0= -.73325024E+03  d E =-.733250E+03
  20 F= -.73323659E+03 E0= -.73323659E+03  d E =-.733237E+03
  21 F= -.73325265E+03 E0= -.73325265E+03  d E =-.733253E+03
  22 F= -.73324012E+03 E0= -.73324012E+03  d E =-.733240E+03
  23 F= -.73325889E+03 E0= -.73325889E+03  d E =-.733259E+03
  24 F= -.73325231E+03 E0= -.73325231E+03  d E =-.733252E+03
  25 F= -.73326061E+03 E0= -.73326061E+03  d E =-.733261E+03
  26 F= -.73325545E+03 E0= -.73325545E+03  d E =-.733255E+03
  27 F= -.73326161E+03 E0= -.73326161E+03  d E =-.733262E+03
   1 F= -.73326004E+03 E0= -.73326004E+03  d E =-.640394E-37

       N       E                     dE             d eps       ncg     rms          rms(c)
...
DAV:   3    -0.733267867397E+03    0.45482E-01   -0.11674E-01   592   0.131E+00    0.551E-01
DAV:   4    -0.733261825403E+03    0.60420E-02   -0.67963E-02   608   0.818E-01    0.321E-01
DAV:   5    -0.733261023586E+03    0.80182E-03   -0.14560E-02   624   0.350E-01    0.234E-01
DAV:   6    -0.733260301828E+03    0.72176E-03   -0.56156E-03   608   0.202E-01    0.916E-02
DAV:   7    -0.733260125347E+03    0.17648E-03   -0.57383E-04   360   0.989E-02    0.594E-02
DAV:   8    -0.733260038387E+03    0.86960E-04   -0.54899E-04   344   0.107E-01
   1 F= -.73326004E+03 E0= -.73326004E+03  d E =-.640394E-37

  free  energy   TOTEN  =      -733.26003839 eV
  energy  without entropy=     -733.26003839  energy(sigma->0) =     -733.26003839
```

With the other k-point the same atoms gave this.

```
   1 F= -.73325870E+03 E0= -.73325870E+03  d E =-.137616E-11
```

Among the native defects, the two relaxed states gave these values.

| State | E_defect − E_perfect (eV) | Far atoms' constant (V) | E_corr (eV) | E_f against the pure elements, at E_F = 0 (eV) |
|---|---|---|---|---|
| Be vacancy at −1 | 13.721 | 0.049 | 0.333 | 9.82 |
| O vacancy at +1 | 6.133 | 0.109 | 0.175 | 0.53 |

The pair's cell lies −733.2600 − (−751.0534) = 17.793 eV from the perfect one, and its largest force ended at 0.127 eV/Å. The relaxation and the second sampling of k took 16 min of wall time on 16 CPU cores. Far apart the two are cheapest at charges −1 and +1, where they cost (13.721) + (0.333) + (6.133) + (0.175) = 20.362 eV, counting each one's difference and its correction. Two such point charges attract by 1.317 eV among their images and by 1.312 eV alone, so +0.005 eV is added to the pair's cell. Their binding energy is 20.362 − (17.799) = 2.56 ± 0.09 eV, where a positive value means that they attract. The error bar covers the k-points, the corrections and the three relaxations, and leaves out strain between images and the functional. With the removed atoms returned to their reservoirs, the pair costs 1.72 eV when O-rich and 1.72 eV when O-poor.

At the undoped crystal's Fermi level at 600 K a lone defect can take another charge. In their lowest charges there, the two cost 4.00 eV when O-rich and 3.17 eV when O-poor, so against those the neutral pair is bound by 2.27 and 1.45 eV. A charged pair wasn't tried, and could bind more.

## The Be-on-Ti antisite with the Ti-on-Be antisite

The two sites are 2.82 Å apart in the perfect crystal. VASP printed this energy after each step of the relaxation, in eV, and then these last iterations.

```
   1 F= -.74107388E+03 E0= -.74107388E+03  d E =-.307315E-12
   1 F= -.74591128E+03 E0= -.74591128E+03  d E =-.745911E+03
   2 F= -.74658312E+03 E0= -.74658312E+03  d E =-.746583E+03
   3 F= -.74747250E+03 E0= -.74747250E+03  d E =-.747473E+03
   4 F= -.74796948E+03 E0= -.74796948E+03  d E =-.747969E+03
   5 F= -.74797782E+03 E0= -.74797782E+03  d E =-.747978E+03
   6 F= -.74812700E+03 E0= -.74812700E+03  d E =-.748127E+03
   7 F= -.74794629E+03 E0= -.74794629E+03  d E =-.747946E+03
   8 F= -.74845975E+03 E0= -.74845975E+03  d E =-.748460E+03
   9 F= -.74843889E+03 E0= -.74843889E+03  d E =-.748439E+03
  10 F= -.74856595E+03 E0= -.74856595E+03  d E =-.748566E+03
  11 F= -.74857526E+03 E0= -.74857526E+03  d E =-.748575E+03
  12 F= -.74861040E+03 E0= -.74861040E+03  d E =-.748610E+03
  13 F= -.74860088E+03 E0= -.74860088E+03  d E =-.748601E+03
  14 F= -.74862701E+03 E0= -.74862701E+03  d E =-.748627E+03
  15 F= -.74861517E+03 E0= -.74861517E+03  d E =-.748615E+03
  16 F= -.74864294E+03 E0= -.74864294E+03  d E =-.748643E+03
  17 F= -.74862774E+03 E0= -.74862774E+03  d E =-.748628E+03
  18 F= -.74864765E+03 E0= -.74864765E+03  d E =-.748648E+03
  19 F= -.74863499E+03 E0= -.74863499E+03  d E =-.748635E+03
  20 F= -.74865395E+03 E0= -.74865395E+03  d E =-.748654E+03
  21 F= -.74864836E+03 E0= -.74864836E+03  d E =-.748648E+03
  22 F= -.74865533E+03 E0= -.74865533E+03  d E =-.748655E+03
  23 F= -.74865256E+03 E0= -.74865256E+03  d E =-.748653E+03
  24 F= -.74865636E+03 E0= -.74865636E+03  d E =-.748656E+03
   1 F= -.74865510E+03 E0= -.74865510E+03  d E =-.184451E-47

       N       E                     dE             d eps       ncg     rms          rms(c)
...
DAV:   2    -0.748722151976E+03    0.89213E-01   -0.64564E-01   600   0.275E+00    0.155E+00
DAV:   3    -0.748670221155E+03    0.51931E-01   -0.15195E-01   648   0.138E+00    0.703E-01
DAV:   4    -0.748656676413E+03    0.13545E-01   -0.95428E-02   640   0.986E-01    0.365E-01
DAV:   5    -0.748655923556E+03    0.75286E-03   -0.22117E-02   624   0.482E-01    0.302E-01
DAV:   6    -0.748655147963E+03    0.77559E-03   -0.12148E-02   552   0.273E-01    0.106E-01
DAV:   7    -0.748655103112E+03    0.44850E-04   -0.13727E-03   528   0.123E-01
   1 F= -.74865510E+03 E0= -.74865510E+03  d E =-.184451E-47

  free  energy   TOTEN  =      -748.65510311 eV
  energy  without entropy=     -748.65510311  energy(sigma->0) =     -748.65510311
```

With the other k-point the same atoms gave this.

```
   1 F= -.74865222E+03 E0= -.74865222E+03  d E =-.465622E-46
```

Among the native defects, the two relaxed states gave these values.

| State | E_defect − E_perfect (eV) | Far atoms' constant (V) | E_corr (eV) | E_f against the pure elements, at E_F = 0 (eV) |
|---|---|---|---|---|
| Be-on-Ti antisite at −2 | 17.292 | −0.003 | 1.131 | 10.27 |
| Ti-on-Be antisite at +2 | −14.378 | 0.030 | 1.077 | −5.15 |

The pair's cell lies −748.6551 − (−751.0534) = 2.398 eV from the perfect one, and its largest force ended at 0.130 eV/Å. The relaxation and the second sampling of k took 23 min of wall time on 16 CPU cores. Far apart the two are cheapest at charges −2 and +2, where they cost (17.292) + (1.131) + (−14.378) + (1.077) = 5.121 eV, counting each one's difference and its correction. Two such point charges attract by 2.990 eV among their images and by 2.832 eV alone, so +0.159 eV is added to the pair's cell. Their binding energy is 5.121 − (2.557) = 2.56 ± 0.32 eV, where a positive value means that they attract. The error bar covers the k-points, the corrections and the three relaxations, and leaves out strain between images and the functional. An exchange adds and removes nothing, so the pair costs 2.56 eV under any conditions.

At the undoped crystal's Fermi level at 600 K a lone defect can take another charge. In their lowest charges there, the two cost 4.72 eV when O-rich and 5.12 eV when O-poor, so against those the neutral pair is bound by 2.17 and 2.56 eV. A charged pair wasn't tried, and could bind more.

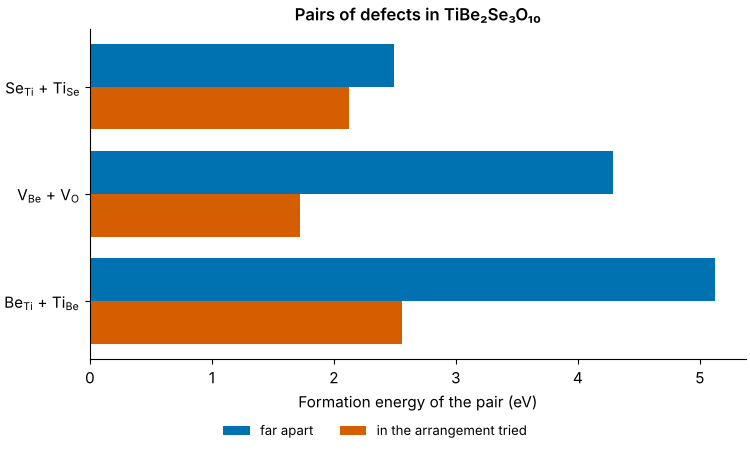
Each neutral pair's formation energy with its two defects far apart, and with the second on the nearest site of its kind to the first one's chosen site, which needn't be the closest pair in the crystal. The difference is their binding energy. A subscript is the site.

One arrangement of each pair was tried: the first defect on its chosen site, and the second on the nearest to that, which needn't be its own best. Another may bind more strongly.
